# Absorption with the atoms in motion: SbWS4F, polymorph S2

The nominal charges in SbWS4F are Sb +3, W +6, S -2 and F -1.

## Absorption with the atoms in motion, of SbWS4F in polymorph S2

Structure: S2 (P1), 42 atoms

Displacing a supercell's atoms lets light drive transitions that the static crystal forbids, by momentum or by symmetry, and it shifts and smears the allowed ones. So the independent-particle spectrum of the main supercell of 84 atoms, from the calculation of the gap against temperature, is compared at rest and as displaced for 300 K. Each is VASP's, in r²SCAN+rVV10 at the held density, on a 3×3×2 mesh of 9 distinct wave vectors, with Gaussians of 0.1 eV. It is used up to 4.26 eV, within which the empty bands cover every transition. The density comes from one wave vector and the mesh need not have the crystal's symmetry, so directions that should be alike can differ a little.

### At rest

The least gap on the mesh is 1.6658 eV. VASP printed these diagonal components:

```
  frequency dependent IMAGINARY DIELECTRIC FUNCTION (independent particle, no local field effects) density-density
     E(ev)      X         Y         Z
    0.500000    0.000000    0.000000    0.000000
    0.600000    0.000000    0.000000    0.000000
    0.700000    0.000000    0.000000    0.000000
    0.800000    0.000000    0.000000    0.000000
    0.900000    0.000000    0.000000    0.000000
    1.000000    0.000000    0.000000    0.000000
    1.100000    0.000000    0.000000    0.000000
    1.200000    0.000000    0.000000    0.000000
    1.300000    0.000000    0.000000    0.000000
    1.400000    0.000000    0.000000    0.000000
    1.500000    0.000087    0.000114    0.000000
    1.600000    0.008151    0.010095    0.000016
    1.700000    0.114573    0.135551    0.001541
    1.800000    0.330349    0.396744    0.034181
    1.900000    1.259216    1.511428    0.205228
    2.000000    3.983977    4.522149    0.416291
    2.100000    3.574384    3.656869    0.674863
    2.200000    2.405389    1.650359    0.894031
    2.300000    1.744021    1.468623    0.913729
    2.400000    1.386631    1.496646    0.825452
    2.500000    2.104571    1.865983    0.930479
    2.600000    5.427723    4.628743    1.265418
    2.700000   12.677420   10.810935    1.411609
    2.800000   13.679366   11.557988    1.537192
    2.900000   10.485442    8.213087    1.655603
    3.000000   12.857171    8.731576    1.709193
    3.100000   15.505924   10.820041    1.817281
    3.200000   16.407499   12.723388    1.977722
    3.300000   15.415861   12.785082    2.285065
    3.400000   13.003014   10.995933    2.760989
    3.500000   12.319469    9.483466    2.978513
    3.600000   11.955502    8.849358    2.929995
    3.700000   10.567711    8.083461    3.074105
    3.800000   10.079198    8.428692    3.311475
    3.900000   10.695039    8.577718    3.371773
    4.000000   10.626280    7.468309    3.270099
    4.100000    9.103402    7.337273    3.654872
    4.200000    8.276891    7.565465    4.208141
```

### At 300 K, snapshot 2

The least gap on the mesh is 1.2957 eV. VASP printed these diagonal components:

```
  frequency dependent IMAGINARY DIELECTRIC FUNCTION (independent particle, no local field effects) density-density
     E(ev)      X         Y         Z
    0.500000    0.000000    0.000000    0.000000
    0.600000    0.000000    0.000000    0.000000
    0.700000    0.000000    0.000000    0.000000
    0.800000    0.000000    0.000000    0.000000
    0.900000    0.000000    0.000000    0.000000
    1.000000    0.000000    0.000000    0.000000
    1.100000    0.000058    0.000069    0.000121
    1.200000    0.002720    0.003272    0.005606
    1.300000    0.018958    0.029241    0.036145
    1.400000    0.050424    0.147979    0.047919
    1.500000    0.230331    0.391174    0.117137
    1.600000    0.681553    0.697628    0.248907
    1.700000    0.980127    1.115880    0.390581
    1.800000    1.413891    2.115795    0.589290
    1.900000    2.162285    2.911505    0.656899
    2.000000    2.495094    2.614592    0.748061
    2.100000    2.502453    2.789765    0.869795
    2.200000    3.216823    3.842889    0.972120
    2.300000    4.093966    4.201802    1.073668
    2.400000    5.049638    4.408667    1.268966
    2.500000    6.375923    5.745906    1.444091
    2.600000    9.225248    7.481429    1.461873
    2.700000   10.881242    8.307183    1.540208
    2.800000   10.627415    7.745970    1.650936
    2.900000   11.155299    7.561998    1.782304
    3.000000   12.682306    8.939030    1.973697
    3.100000   13.841900   10.116750    2.223495
    3.200000   13.035514    9.974415    2.431509
    3.300000   11.512758    9.935076    2.637334
    3.400000   10.206912    9.552097    2.907157
    3.500000    9.466620    9.362475    3.146524
    3.600000    9.320610    8.982697    3.250105
    3.700000    9.089116    8.532122    3.452110
    3.800000    9.264013    8.305516    3.693299
    3.900000    9.561374    8.072800    3.722328
    4.000000    9.822992    8.037680    3.717567
    4.100000    9.672216    8.367090    3.891754
    4.200000    9.385946    8.644429    3.930542
```

### At 300 K, snapshot 4

The least gap on the mesh is 1.0355 eV. VASP printed these diagonal components:

```
  frequency dependent IMAGINARY DIELECTRIC FUNCTION (independent particle, no local field effects) density-density
     E(ev)      X         Y         Z
    0.500000    0.000000    0.000000    0.000000
    0.600000    0.000000    0.000000    0.000000
    0.700000    0.000000    0.000000    0.000000
    0.800000    0.000000    0.000000    0.000001
    0.900000    0.000001    0.000032    0.000316
    1.000000    0.000064    0.001695    0.011325
    1.100000    0.001967    0.029485    0.062094
    1.200000    0.020629    0.163428    0.119189
    1.300000    0.077347    0.314045    0.242009
    1.400000    0.148883    0.324728    0.343761
    1.500000    0.290072    0.558757    0.490683
    1.600000    0.678156    1.000983    0.653417
    1.700000    1.471879    1.755324    0.741701
    1.800000    2.252222    2.646178    0.667045
    1.900000    2.518943    2.645699    0.794630
    2.000000    2.347422    2.858214    0.985959
    2.100000    2.544519    3.180644    0.966146
    2.200000    3.097443    3.635813    1.026022
    2.300000    3.988722    4.369353    1.237027
    2.400000    5.186632    5.450439    1.362223
    2.500000    7.017097    6.459433    1.470795
    2.600000    8.044886    7.972661    1.575135
    2.700000    9.022424    9.441796    1.699689
    2.800000    9.755544    9.301590    1.802982
    2.900000    9.813483    9.054773    1.885267
    3.000000   10.809637    9.404072    1.967578
    3.100000   11.475051    9.840517    2.139950
    3.200000   11.521178   10.496262    2.455922
    3.300000   11.057324   10.341564    2.718721
    3.400000   10.680710    9.375188    2.799707
    3.500000   10.417247    8.403551    2.980305
    3.600000    9.764109    7.660840    3.110044
    3.700000    9.275317    7.461020    3.134754
    3.800000    8.993592    7.575151    3.108133
    3.900000    9.172366    7.705109    3.368548
    4.000000    9.440726    8.061127    3.701333
    4.100000    9.511969    8.403651    3.858438
    4.200000    9.329893    8.868346    3.982392
```

### At 300 K, snapshot 6

The least gap on the mesh is 1.0159 eV. VASP printed these diagonal components:

```
  frequency dependent IMAGINARY DIELECTRIC FUNCTION (independent particle, no local field effects) density-density
     E(ev)      X         Y         Z
    0.500000    0.000000    0.000000    0.000000
    0.600000    0.000000    0.000000    0.000000
    0.700000    0.000000    0.000000    0.000000
    0.800000    0.000019    0.000008    0.000043
    0.900000    0.000811    0.000324    0.001660
    1.000000    0.004969    0.001924    0.009083
    1.100000    0.007580    0.003887    0.010984
    1.200000    0.035807    0.030851    0.027152
    1.300000    0.109060    0.135073    0.069961
    1.400000    0.155003    0.189438    0.145410
    1.500000    0.264708    0.342588    0.255412
    1.600000    0.477382    0.729773    0.381208
    1.700000    1.047545    2.236015    0.657631
    1.800000    2.409470    4.461085    0.769255
    1.900000    4.556279    4.375334    0.698268
    2.000000    3.324478    3.330600    0.779003
    2.100000    2.391687    2.946637    0.935898
    2.200000    3.074083    2.855770    0.966412
    2.300000    4.796372    3.013128    1.034941
    2.400000    7.084472    3.845288    1.132047
    2.500000   11.210588    5.877669    1.325496
    2.600000   15.144539    8.197535    1.420767
    2.700000   14.659703    8.975055    1.630789
    2.800000   12.806617    8.865069    1.786671
    2.900000   11.924534    8.782277    2.007978
    3.000000   11.803590    9.386581    2.133521
    3.100000   12.533693   10.611427    2.239036
    3.200000   12.777599   11.014750    2.453650
    3.300000   12.414426   10.684763    2.817793
    3.400000   11.452841    9.863601    3.011981
    3.500000   10.497421    9.091745    2.942943
    3.600000   10.211431    8.130024    3.002659
    3.700000    9.825488    7.395592    3.369373
    3.800000    9.583343    7.660669    3.668117
    3.900000    9.431660    8.344613    3.754703
    4.000000    8.802301    7.991318    3.703130
    4.100000    8.551843    7.590277    3.726161
    4.200000    8.194449    7.723290    3.726482
```

### At 300 K, snapshot 8

The least gap on the mesh is 1.4142 eV. VASP printed these diagonal components:

```
  frequency dependent IMAGINARY DIELECTRIC FUNCTION (independent particle, no local field effects) density-density
     E(ev)      X         Y         Z
    0.500000    0.000000    0.000000    0.000000
    0.600000    0.000000    0.000000    0.000000
    0.700000    0.000000    0.000000    0.000000
    0.800000    0.000000    0.000000    0.000000
    0.900000    0.000000    0.000000    0.000000
    1.000000    0.000000    0.000000    0.000000
    1.100000    0.000000    0.000000    0.000000
    1.200000    0.000000    0.000001    0.000000
    1.300000    0.000024    0.000166    0.000067
    1.400000    0.001969    0.007489    0.003286
    1.500000    0.032568    0.061039    0.033297
    1.600000    0.140997    0.178598    0.112760
    1.700000    0.457387    0.468337    0.237339
    1.800000    1.803138    1.676699    0.450740
    1.900000    2.968968    3.964985    0.672945
    2.000000    2.856910    3.419830    0.714896
    2.100000    1.792491    1.904869    0.704758
    2.200000    1.753614    1.886590    0.793209
    2.300000    2.658976    2.604388    0.936349
    2.400000    4.636503    3.853613    0.981586
    2.500000    8.493353    6.754632    1.107960
    2.600000   10.743339    9.400109    1.297494
    2.700000   11.025172    9.816227    1.443201
    2.800000   11.511708    8.646733    1.498379
    2.900000   13.848053    8.371098    1.657252
    3.000000   15.354814    9.003968    1.881277
    3.100000   14.473320   10.305716    2.082600
    3.200000   13.183053   10.806802    2.250406
    3.300000   11.792076   10.129680    2.445167
    3.400000   11.210319    9.462277    2.495449
    3.500000   10.359815    9.065301    2.595685
    3.600000    9.484110    8.733663    2.751653
    3.700000    9.241929    8.320005    2.906522
    3.800000    8.969989    8.242200    3.021518
    3.900000    8.862625    8.098048    3.089629
    4.000000    8.727893    7.816344    3.299112
    4.100000    8.176385    7.595729    3.528989
    4.200000    8.022736    7.685637    3.561083
```

### The onset and the weight

VASP's data file has the same curves more finely. Averaged over the three directions, over steps of 0.02 eV, and over each pair of arrangements, they are:

```
E (eV), at rest, snapshots 2 and 4, snapshots 6 and 8
0.84 0.0000 0.0000 0.0001
0.86 0.0000 0.0000 0.0001
0.88 0.0000 0.0000 0.0003
0.90 0.0000 0.0001 0.0005
0.92 0.0000 0.0002 0.0008
0.94 0.0000 0.0003 0.0012
0.96 0.0000 0.0007 0.0017
0.98 0.0000 0.0012 0.0022
1.00 0.0000 0.0022 0.0027
1.02 0.0000 0.0037 0.0030
1.04 0.0000 0.0057 0.0032
1.06 0.0000 0.0083 0.0034
1.08 0.0000 0.0116 0.0035
1.10 0.0000 0.0157 0.0038
1.12 0.0000 0.0205 0.0045
1.14 0.0000 0.0263 0.0058
1.16 0.0000 0.0334 0.0080
1.18 0.0000 0.0421 0.0112
1.20 0.0000 0.0526 0.0157
1.22 0.0000 0.0648 0.0215
1.24 0.0000 0.0784 0.0284
1.26 0.0000 0.0927 0.0362
1.28 0.0000 0.1067 0.0444
1.30 0.0000 0.1195 0.0524
1.32 0.0000 0.1306 0.0596
1.34 0.0000 0.1403 0.0660
1.36 0.0000 0.1500 0.0716
1.38 0.0000 0.1618 0.0772
1.40 0.0000 0.1776 0.0839
1.42 0.0000 0.1991 0.0929
1.44 0.0000 0.2270 0.1054
1.46 0.0000 0.2610 0.1217
1.48 0.0000 0.3010 0.1418
1.50 0.0001 0.3467 0.1651
1.52 0.0002 0.3984 0.1908
1.54 0.0006 0.4563 0.2189
1.56 0.0013 0.5200 0.2507
1.58 0.0030 0.5885 0.2890
1.60 0.0062 0.6602 0.3377
1.62 0.0122 0.7342 0.4010
1.64 0.0220 0.8106 0.4823
1.66 0.0369 0.8914 0.5841
1.68 0.0577 0.9793 0.7072
1.70 0.0842 1.0765 0.8521
1.72 0.1151 1.1830 1.0198
1.74 0.1483 1.2954 1.2118
1.76 0.1819 1.4082 1.4291
1.78 0.2159 1.5156 1.6703
1.80 0.2546 1.6134 1.9287
1.82 0.3073 1.7000 2.1906
1.84 0.3894 1.7761 2.4363
1.86 0.5200 1.8430 2.6434
1.88 0.7183 1.9006 2.7915
1.90 0.9971 1.9475 2.8681
1.92 1.3563 1.9817 2.8716
1.94 1.7773 2.0023 2.8105
1.96 2.2218 2.0106 2.7006
1.98 2.6368 2.0108 2.5596
2.00 2.9657 2.0085 2.4042
2.02 3.1633 2.0096 2.2475
2.04 3.2082 2.0198 2.0994
2.06 3.1091 2.0436 1.9680
2.08 2.9014 2.0842 1.8602
2.10 2.6349 2.1434 1.7815
2.12 2.3594 2.2203 1.7362
2.14 2.1119 2.3123 1.7261
2.16 1.9116 2.4147 1.7506
2.18 1.7609 2.5225 1.8068
2.20 1.6518 2.6318 1.8895
2.22 1.5721 2.7402 1.9926
2.24 1.5110 2.8472 2.1098
2.26 1.4606 2.9526 2.2358
2.28 1.4162 3.0569 2.3682
2.30 1.3756 3.1609 2.5081
2.32 1.3378 3.2665 2.6606
2.34 1.3029 3.3776 2.8344
2.36 1.2723 3.4990 3.0407
2.38 1.2489 3.6352 3.2906
2.40 1.2374 3.7888 3.5925
2.42 1.2443 3.9593 3.9502
2.44 1.2781 4.1437 4.3614
2.46 1.3482 4.3384 4.8168
2.48 1.4648 4.5414 5.3010
2.50 1.6378 4.7529 5.7941
2.52 1.8777 4.9748 6.2743
2.54 2.1963 5.2092 6.7201
2.56 2.6084 5.4553 7.1136
2.58 3.1316 5.7083 7.4415
2.60 3.7825 5.9594 7.6958
2.62 4.5676 6.1970 7.8736
2.64 5.4715 6.4092 7.9767
2.66 6.4482 6.5861 8.0117
2.68 7.4195 6.7213 7.9892
2.70 8.2873 6.8128 7.9234
2.72 8.9559 6.8634 7.8309
2.74 9.3557 6.8793 7.7293
2.76 9.4612 6.8696 7.6353
2.78 9.2945 6.8445 7.5628
2.80 8.9169 6.8144 7.5214
2.82 8.4131 6.7887 7.5153
2.84 7.8745 6.7756 7.5431
2.86 7.3854 6.7822 7.5992
2.88 7.0119 6.8146 7.6759
2.90 6.7956 6.8777 7.7656
2.92 6.7496 6.9743 7.8624
2.94 6.8607 7.1044 7.9622
2.96 7.0958 7.2635 8.0625
2.98 7.4117 7.4425 8.1621
3.00 7.7662 7.6290 8.2606
3.02 8.1261 7.8090 8.3577
3.04 8.4713 7.9698 8.4533
3.06 8.7944 8.1023 8.5458
3.08 9.0963 8.2025 8.6319
3.10 9.3800 8.2713 8.7065
3.12 9.6456 8.3134 8.7635
3.14 9.8874 8.3349 8.7975
3.16 10.0948 8.3412 8.8055
3.18 10.2568 8.3355 8.7874
3.20 10.3661 8.3183 8.7466
3.22 10.4212 8.2887 8.6884
3.24 10.4254 8.2451 8.6188
3.26 10.3827 8.1870 8.5426
3.28 10.2944 8.1156 8.4628
3.30 10.1589 8.0334 8.3805
3.32 9.9737 7.9440 8.2952
3.34 9.7416 7.8514 8.2061
3.36 9.4742 7.7590 8.1129
3.38 9.1924 7.6701 8.0158
3.40 8.9223 7.5875 7.9160
3.42 8.6886 7.5133 7.8151
3.44 8.5074 7.4487 7.7145
3.46 8.3826 7.3928 7.6154
3.48 8.3061 7.3432 7.5188
3.50 8.2612 7.2960 7.4258
3.52 8.2277 7.2472 7.3376
3.54 8.1865 7.1941 7.2555
3.56 8.1235 7.1361 7.1805
3.58 8.0313 7.0752 7.1130
3.60 7.9102 7.0150 7.0527
3.62 7.7677 6.9596 6.9987
3.64 7.6160 6.9121 6.9504
3.66 7.4696 6.8739 6.9078
3.68 7.3421 6.8450 6.8717
3.70 7.2440 6.8245 6.8438
3.72 7.1813 6.8115 6.8256
3.74 7.1560 6.8053 6.8184
3.76 7.1666 6.8056 6.8224
3.78 7.2085 6.8119 6.8364
3.80 7.2740 6.8235 6.8579
3.82 7.3525 6.8393 6.8830
3.84 7.4314 6.8582 6.9073
3.86 7.4971 6.8800 6.9258
3.88 7.5379 6.9050 6.9342
3.90 7.5459 6.9340 6.9293
3.92 7.5178 6.9676 6.9095
3.94 7.4548 7.0054 6.8758
3.96 7.3620 7.0464 6.8307
3.98 7.2474 7.0886 6.7784
4.00 7.1216 7.1301 6.7235
4.02 6.9968 7.1689 6.6703
4.04 6.8848 7.2039 6.6226
4.06 6.7954 7.2346 6.5827
4.08 6.7339 7.2612 6.5514
4.10 6.7000 7.2840 6.5287
4.12 6.6883 7.3037 6.5129
4.14 6.6902 7.3208 6.5022
4.16 6.6955 7.3355 6.4947
4.18 6.6952 7.3476 6.4891
4.20 6.6825 7.3567 6.4858
4.22 6.6542 7.3626 6.4864
```

Each is summed from zero, a row standing for 0.01 eV on either side, and the table gives the photon energy by which the area reaches each value. Areas are used since the mesh leaves spikes in the curve itself.

| Area under ε₂ from zero (eV) | Reached at rest by (eV) | At 300 K, snapshots 2 and 4 (eV) | At 300 K, snapshots 6 and 8 (eV) | Shift (meV) |
| --- | --- | --- | --- | --- |
| 0.01 | 1.751 | 1.277 | 1.382 | −422 ± 52 |
| 0.03 | 1.833 | 1.415 | 1.536 | −357 ± 60 |
| 0.1 | 1.924 | 1.598 | 1.697 | −276 ± 49 |
| 0.3 | 2.010 | 1.786 | 1.830 | −202 ± 22 |
| 1 | 2.353 | 2.142 | 2.121 | −222 ± 10 |
| 3 | 2.805 | 2.642 | 2.625 | −172 ± 8 |

The area in each window, in eV, shows how the motion changes the absorption there.

| Window (eV) | At rest | At 300 K |
| --- | --- | --- |
| 0.5 to 1.0 | 0.0000 | 0.0001 ± 0.0001 |
| 1.0 to 1.5 | 0.0000 | 0.0375 ± 0.0146 |
| 1.5 to 2.0 | 0.2709 | 0.6921 ± 0.0425 |
| 2.0 to 2.5 | 0.9237 | 1.4312 ± 0.0706 |
| 2.5 to 3.0 | 3.2415 | 3.5379 ± 0.2716 |
| 3.0 to 3.5 | 4.7001 | 4.0718 ± 0.0950 |
| 3.5 to 4.0 | 3.7709 | 3.4760 ± 0.0016 |

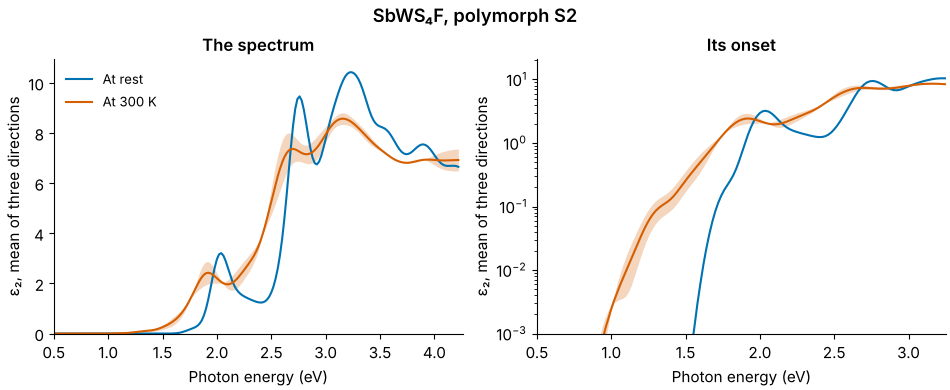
The imaginary part of the permittivity in a supercell of 84 atoms of PET-MAD's structure, at rest and displaced as at 300 K, on a linear and a logarithmic scale. The shading spans the two pairs of arrangements. Both curves have the same Gaussian smearing of 0.1 eV.

### Limits

Both curves are for PET-MAD's version of the structure, and not DFT's. At rest its gap is 1.66 eV where DFT's structure has 1.77 eV, and DFT's root mean square force on it is 0.13 eV/Å. So its band edges and its spectrum at rest differ from the polymorph's own, which no bar covers.

The mesh's least gap at rest is 1.67 eV, against 1.66 eV at the wave vectors where the gap's shift is followed. A mesh this coarse can leave false peaks in either curve, and no finer one was tried.

The smallest areas can follow the smearing's tail and each arrangement's outermost levels, whose least gaps on the mesh are 1.30, 1.04, 1.02 and 1.41 eV. Those depend on the supercell's size, so these shifts aren't the gap's.

Electrons and holes don't interact, the gap is that of r²SCAN+rVV10, and spin–orbit coupling, thermal expansion and polar waves longer than the supercell are left out.

The bars are half the difference between two pairs of arrangements, and at least one in the last digit. They cover sampling alone, and two pairs can agree by chance.

The arrangements are snapshots of classical dynamics in PET-MAD, with no zero-point motion. The farthest that an atom lies from its site in each is 0.77, 1.06, 1.66 and 0.82 Å.

### Wall time and hardware

VASP, r²SCAN+rVV10, self-consistent density and optical spectrum of a supercell of 84 atoms: a median of 84 min of wall time each (64 to 99 over 5 runs, to the nearest minute), on 60 virtual x86-64 CPUs of shared hosts, with one rank on each or on every other one
